# Local structure and the atoms' vibrations: YbTi6CoSbAuF36, polymorph F3

The nominal charges in YbTi6CoSbAuF36 are Yb +3, Ti +4, Co +3, Sb +3, Au +3 and F -1.

The phonons here are calculated in the learned interatomic potential that was used for the structure search.

Total scattering and X-ray absorption fine structure see distances between atoms, blurred by vibration. Neighbours tend to move together, so the blur is less than their separate motions would give. For two atoms joined by the unit vector d, the mean square relative displacement is σ² = d·U₁·d + d·U₂·d − 2⟨(d·u₁)(d·u₂)⟩, where U is an atom's own mean square displacement and the last term is summed over all the phonons with their phases.

Polymorph F3 is an ensemble of orderings, and the values are those of ordering F3-1 (P1, 46 atoms) alone. It stands for 96% of the weight at 300 K, which is its own and that of any other orderings that weren't calculated and are assigned to it. It is periodic, so disorder among the sites isn't included.

## Polymorph F3

The phonons are the learned potential's, from a supercell of 2990 atoms and a mesh of 12×6×6 wave vectors. Distances are those of its static structure, with no thermal expansion.

### Near contacts

Each row is a set of contacts that symmetry makes equal, in the first shell of its two elements. Two elements are listed if their shortest distance is within 1.25 times the larger of their nearest-neighbour distances. A shell ends at the widest gap in their distances that begins within 1.35 times the shortest. σ² is in Å². The last column is the share of the two atoms' separate motion at 300 K that their moving together removes.

| Pair | Length (Å) | In the primitive cell | σ² at 20 K | σ² at 100 K | σ² at 200 K | σ² at 300 K | σ² at 450 K | σ² at 600 K | Correlation |
| --- | --- | --- | --- | --- | --- | --- | --- | --- | --- |
| Ti–F | 1.722 | 1 | 0.0016 | 0.0016 | 0.0016 | 0.0017 | 0.0019 | 0.0022 | 94% |
| Ti–F | 1.725 | 1 | 0.0016 | 0.0016 | 0.0016 | 0.0017 | 0.0019 | 0.0022 | 90% |
| Ti–F | 1.725 | 1 | 0.0016 | 0.0016 | 0.0016 | 0.0017 | 0.0019 | 0.0022 | 92% |
| Ti–F | 1.736 | 1 | 0.0016 | 0.0016 | 0.0016 | 0.0017 | 0.0020 | 0.0023 | 94% |
| Ti–F | 1.739 | 1 | 0.0016 | 0.0017 | 0.0017 | 0.0018 | 0.0020 | 0.0024 | 93% |
| Ti–F | 1.759 | 1 | 0.0018 | 0.0018 | 0.0018 | 0.0019 | 0.0023 | 0.0027 | 89% |
| Ti–F | 1.760 | 1 | 0.0017 | 0.0018 | 0.0018 | 0.0019 | 0.0023 | 0.0027 | 91% |
| Ti–F | 1.775 | 1 | 0.0018 | 0.0018 | 0.0019 | 0.0020 | 0.0024 | 0.0028 | 90% |
| Ti–F | 1.830 | 1 | 0.0021 | 0.0021 | 0.0022 | 0.0024 | 0.0029 | 0.0035 | 87% |
| Ti–F | 1.839 | 1 | 0.0021 | 0.0021 | 0.0022 | 0.0025 | 0.0031 | 0.0037 | 85% |
| Ti–F | 1.843 | 1 | 0.0022 | 0.0022 | 0.0024 | 0.0027 | 0.0034 | 0.0042 | 85% |
| Ti–F | 1.849 | 1 | 0.0021 | 0.0022 | 0.0023 | 0.0025 | 0.0031 | 0.0037 | 87% |
| Ti–F | 1.852 | 1 | 0.0022 | 0.0023 | 0.0025 | 0.0028 | 0.0035 | 0.0043 | 86% |
| Ti–F | 1.863 | 1 | 0.0023 | 0.0023 | 0.0025 | 0.0028 | 0.0035 | 0.0044 | 87% |
| Ti–F | 1.871 | 1 | 0.0023 | 0.0024 | 0.0025 | 0.0029 | 0.0036 | 0.0045 | 85% |
| Ti–F | 1.874 | 1 | 0.0022 | 0.0023 | 0.0024 | 0.0027 | 0.0034 | 0.0041 | 86% |
| Ti–F | 1.877 | 1 | 0.0024 | 0.0024 | 0.0027 | 0.0031 | 0.0039 | 0.0048 | 81% |
| Ti–F | 1.878 | 1 | 0.0024 | 0.0024 | 0.0026 | 0.0030 | 0.0037 | 0.0046 | 81% |
| Ti–F | 1.882 | 1 | 0.0024 | 0.0024 | 0.0026 | 0.0030 | 0.0038 | 0.0047 | 86% |
| Ti–F | 1.884 | 1 | 0.0025 | 0.0025 | 0.0027 | 0.0032 | 0.0040 | 0.0050 | 83% |
| Ti–F | 1.887 | 1 | 0.0024 | 0.0025 | 0.0027 | 0.0031 | 0.0040 | 0.0049 | 85% |
| Ti–F | 1.901 | 1 | 0.0025 | 0.0025 | 0.0027 | 0.0032 | 0.0041 | 0.0051 | 87% |
| Ti–F | 1.905 | 1 | 0.0025 | 0.0025 | 0.0028 | 0.0032 | 0.0041 | 0.0051 | 81% |
| Ti–F | 1.911 | 1 | 0.0026 | 0.0027 | 0.0030 | 0.0035 | 0.0046 | 0.0057 | 81% |
| Ti–F | 1.912 | 1 | 0.0026 | 0.0027 | 0.0030 | 0.0036 | 0.0046 | 0.0058 | 82% |
| Ti–F | 1.917 | 1 | 0.0026 | 0.0027 | 0.0030 | 0.0036 | 0.0046 | 0.0058 | 81% |
| Ti–F | 1.922 | 1 | 0.0026 | 0.0026 | 0.0030 | 0.0035 | 0.0045 | 0.0057 | 84% |
| Ti–F | 1.926 | 1 | 0.0025 | 0.0026 | 0.0029 | 0.0034 | 0.0043 | 0.0054 | 82% |
| Ti–F | 1.952 | 1 | 0.0027 | 0.0027 | 0.0031 | 0.0037 | 0.0048 | 0.0060 | 78% |
| Ti–F | 1.966 | 1 | 0.0027 | 0.0028 | 0.0032 | 0.0038 | 0.0050 | 0.0064 | 79% |
| Ti–F | 1.969 | 1 | 0.0028 | 0.0029 | 0.0032 | 0.0039 | 0.0051 | 0.0064 | 85% |
| Ti–F | 1.979 | 1 | 0.0029 | 0.0031 | 0.0036 | 0.0043 | 0.0058 | 0.0073 | 78% |
| Ti–F | 1.980 | 1 | 0.0029 | 0.0030 | 0.0036 | 0.0045 | 0.0060 | 0.0076 | 77% |
| Ti–F | 2.005 | 1 | 0.0029 | 0.0031 | 0.0037 | 0.0045 | 0.0060 | 0.0077 | 79% |
| Ti–F | 2.048 | 1 | 0.0033 | 0.0035 | 0.0044 | 0.0055 | 0.0076 | 0.0097 | 77% |
| Ti–F | 2.057 | 1 | 0.0033 | 0.0035 | 0.0044 | 0.0056 | 0.0076 | 0.0098 | 71% |
| Co–F | 2.008 | 1 | 0.0031 | 0.0033 | 0.0040 | 0.0050 | 0.0069 | 0.0088 | 73% |
| Co–F | 2.013 | 1 | 0.0029 | 0.0031 | 0.0039 | 0.0049 | 0.0066 | 0.0085 | 77% |
| Co–F | 2.015 | 1 | 0.0029 | 0.0031 | 0.0039 | 0.0049 | 0.0067 | 0.0085 | 76% |
| Co–F | 2.039 | 1 | 0.0033 | 0.0035 | 0.0045 | 0.0058 | 0.0079 | 0.0102 | 70% |
| Co–F | 2.050 | 1 | 0.0033 | 0.0036 | 0.0047 | 0.0061 | 0.0084 | 0.0109 | 72% |
| Co–F | 2.107 | 1 | 0.0039 | 0.0044 | 0.0061 | 0.0081 | 0.0115 | 0.0150 | 61% |
| Sb–F | 1.845 | 1 | 0.0015 | 0.0015 | 0.0015 | 0.0016 | 0.0018 | 0.0022 | 94% |
| Sb–F | 1.850 | 1 | 0.0015 | 0.0015 | 0.0015 | 0.0016 | 0.0019 | 0.0022 | 94% |
| Sb–F | 1.852 | 1 | 0.0015 | 0.0015 | 0.0015 | 0.0016 | 0.0019 | 0.0022 | 92% |
| Sb–F | 1.854 | 1 | 0.0015 | 0.0015 | 0.0015 | 0.0016 | 0.0019 | 0.0022 | 92% |
| Sb–F | 1.934 | 1 | 0.0018 | 0.0018 | 0.0019 | 0.0022 | 0.0027 | 0.0033 | 89% |
| Sb–F | 1.941 | 1 | 0.0019 | 0.0019 | 0.0020 | 0.0023 | 0.0028 | 0.0035 | 89% |
| Yb–F | 2.193 | 1 | 0.0030 | 0.0032 | 0.0040 | 0.0052 | 0.0071 | 0.0092 | 74% |
| Yb–F | 2.213 | 1 | 0.0028 | 0.0031 | 0.0042 | 0.0055 | 0.0076 | 0.0099 | 66% |
| Yb–F | 2.226 | 1 | 0.0029 | 0.0033 | 0.0043 | 0.0057 | 0.0079 | 0.0102 | 69% |
| Yb–F | 2.252 | 1 | 0.0029 | 0.0033 | 0.0046 | 0.0061 | 0.0085 | 0.0111 | 60% |
| Yb–F | 2.267 | 1 | 0.0036 | 0.0041 | 0.0056 | 0.0075 | 0.0106 | 0.0138 | 62% |
| Yb–F | 2.282 | 1 | 0.0032 | 0.0038 | 0.0054 | 0.0073 | 0.0103 | 0.0135 | 59% |
| Yb–F | 2.292 | 1 | 0.0038 | 0.0043 | 0.0060 | 0.0081 | 0.0115 | 0.0151 | 66% |
| Yb–F | 2.292 | 1 | 0.0038 | 0.0045 | 0.0065 | 0.0088 | 0.0126 | 0.0165 | 68% |
| Au–F | 2.072 | 1 | 0.0023 | 0.0024 | 0.0029 | 0.0036 | 0.0048 | 0.0062 | 79% |
| Au–F | 2.116 | 1 | 0.0025 | 0.0028 | 0.0036 | 0.0046 | 0.0063 | 0.0081 | 72% |
| Au–F | 2.150 | 1 | 0.0027 | 0.0031 | 0.0042 | 0.0055 | 0.0077 | 0.0100 | 77% |
| Au–F | 2.154 | 1 | 0.0028 | 0.0031 | 0.0040 | 0.0052 | 0.0073 | 0.0094 | 78% |

Where a shell is narrow, a measurement sees its thermal σ² and the static variance of its lengths added together. By kind, and split at any gap of over 0.2 Å, these are:

| Pair | Contacts in the primitive cell | Mean length (Å) | Static variance (Å²) | Thermal σ² at 20 K (Å²) | At 300 K | Range of lengths (Å) | Range of σ² at 300 K |
| --- | --- | --- | --- | --- | --- | --- | --- |
| Ti–F | 36 | 1.876 | 0.0079 | 0.0023 | 0.0031 | 1.722 to 2.057 | 0.0017 to 0.0056 |
| Co–F | 6 | 2.039 | 0.0012 | 0.0032 | 0.0058 | 2.008 to 2.107 | 0.0049 to 0.0081 |
| Sb–F | 6 | 1.879 | 0.0017 | 0.0016 | 0.0018 | 1.845 to 1.941 | 0.0016 to 0.0023 |
| Yb–F | 8 | 2.252 | 0.0013 | 0.0033 | 0.0068 | 2.193 to 2.292 | 0.0052 to 0.0088 |
| Au–F | 4 | 2.123 | 0.0011 | 0.0026 | 0.0047 | 2.072 to 2.154 | 0.0036 to 0.0055 |

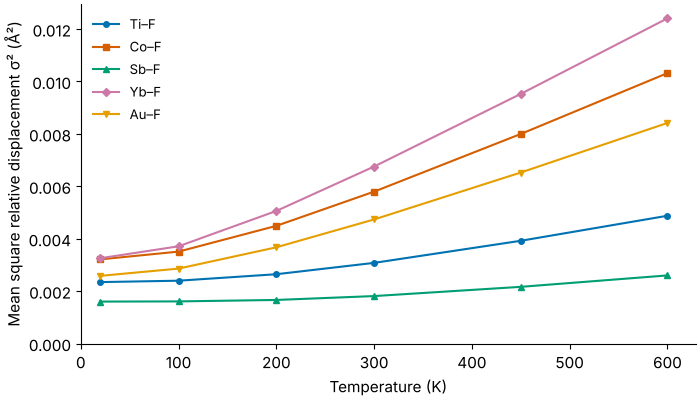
The mean σ² of each kind of near contact in F3. A stiff bond has a small value that rises slowly.

### Pair distribution

Every pair within 13.5 Å adds a Gaussian of variance σ² at its distance. With ρᵢⱼ(r) the pairs of two elements per Å and per atom, each counted from both of its atoms, ρ the atoms per Å³ and w an element's weight, G(r) = Σ wᵢ·wⱼ·ρᵢⱼ(r)/(⟨w⟩²·r) − 4πr·ρ. Here ρ = 1/13.598. For X-rays w is taken as the atomic number, and for neutrons it is the natural element's scattering length in pymatgen's table. That length is negative for Ti, whose pairs with the other elements give negative peaks. At 300 K, in 1/Å²:

| r (Å) | X-rays | neutrons |
| --- | --- | --- |
| 1.20 | −1.11 | −1.11 |
| 1.30 | −1.20 | −1.20 |
| 1.40 | −1.29 | −1.29 |
| 1.50 | −1.39 | −1.39 |
| 1.60 | −1.47 | −1.49 |
| 1.70 | −0.47 | −2.70 |
| 1.80 | 1.20 | −2.97 |
| 1.90 | 2.79 | −3.56 |
| 2.00 | 0.81 | −2.19 |
| 2.10 | 0.64 | −0.52 |
| 2.20 | 0.66 | 0.61 |
| 2.30 | −0.32 | 0.19 |
| 2.40 | −1.31 | −0.02 |
| 2.50 | −0.94 | 2.54 |
| 2.60 | −0.04 | 6.08 |
| 2.70 | −0.11 | 6.04 |
| 2.80 | −0.94 | 3.35 |
| 2.90 | −1.59 | 1.21 |
| 3.00 | −1.93 | 0.13 |
| 3.10 | −2.08 | −0.45 |
| 3.20 | −2.11 | −0.91 |
| 3.30 | −1.53 | −1.44 |
| 3.40 | −1.09 | −1.79 |
| 3.50 | −1.65 | −1.67 |
| 3.60 | −1.00 | −1.25 |
| 3.70 | 0.90 | −0.28 |
| 3.80 | 2.40 | −0.47 |
| 3.90 | 1.90 | −1.34 |
| 4.00 | 1.38 | −1.30 |
| 4.10 | 1.28 | −1.11 |
| 4.20 | 0.82 | −0.83 |
| 4.30 | 0.64 | −0.81 |
| 4.40 | 0.55 | −0.92 |
| 4.50 | 0.43 | −0.82 |
| 4.60 | 0.52 | −0.39 |
| 4.70 | 0.57 | 0.20 |
| 4.80 | 0.21 | 0.77 |
| 4.90 | −0.22 | 1.23 |
| 5.00 | −0.04 | 1.74 |
| 5.10 | 1.23 | 2.42 |
| 5.20 | 2.36 | 2.81 |
| 5.30 | 1.60 | 2.14 |
| 5.40 | 0.18 | 0.83 |
| 5.50 | −0.80 | −0.18 |
| 5.60 | −1.21 | −0.51 |
| 5.70 | −1.08 | −0.46 |
| 5.80 | −0.96 | −0.45 |
| 5.90 | −1.05 | −0.62 |
| 6.00 | −0.94 | −0.89 |
| 6.10 | −0.62 | −1.04 |
| 6.20 | −0.45 | −0.91 |
| 6.30 | −0.28 | −0.68 |
| 6.40 | 0.11 | −0.46 |
| 6.50 | 0.68 | −0.26 |
| 6.60 | 0.64 | −0.19 |
| 6.70 | −0.07 | −0.31 |
| 6.80 | −0.53 | −0.47 |
| 6.90 | −0.61 | −0.48 |
| 7.00 | −0.75 | −0.38 |
| 7.10 | −1.13 | −0.26 |
| 7.20 | −1.36 | −0.06 |
| 7.30 | −1.05 | 0.16 |
| 7.40 | −0.45 | 0.33 |
| 7.50 | 0.23 | 0.50 |
| 7.60 | 0.73 | 0.85 |
| 7.70 | 1.15 | 1.29 |
| 7.80 | 1.67 | 1.51 |
| 7.90 | 1.85 | 1.26 |
| 8.00 | 1.66 | 0.77 |

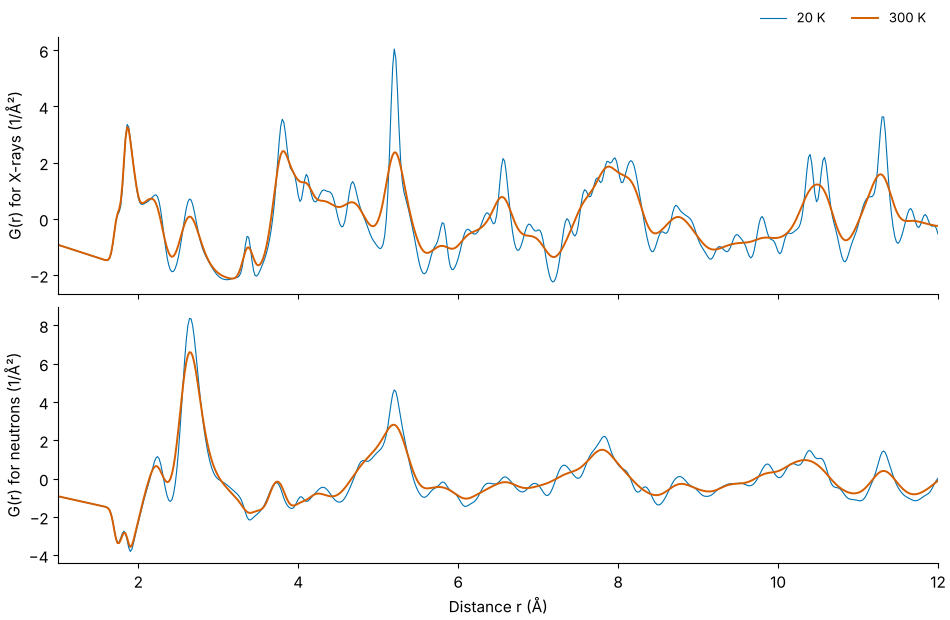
The reduced pair distribution function of F3 at 20 and 300 K, weighted for X-rays and for neutrons. The peaks' widths come from harmonic vibration alone, with no instrument's blur.

### Kinetic energies and isotopes

An atom's kinetic energy K is half of its share of every mode's energy, and its mean force constant is its mass times its mean square angular frequency. K exceeds the classical 3kT/2 by an amount that, when hot, goes as the force constant over the mass, so among one element's sites the stiffest draws the heavy isotopes most. Modes too soft to count elsewhere are given their classical energy here. For a nominal isotope one unit heavier than the element's mean mass m, whether or not it has one, ln β = (K/kT − 3/2)/(m + 1), to first order in the mass. For the first site below at 300 K that is (47.541/25.852 − 1.5)/(19.00 + 1) = 16.95×10⁻³. Between two phases at equilibrium the difference of their 1000 ln β is the vibrational part of the fractionation, per thousand. In the heaviest elements the nucleus's size matters more.

| Element | Atoms | Nearest neighbour (Å) | K at 20 K (meV) | K at 300 K | K at 600 K | Force constant (N/m) | 1000 ln β at 300 K | At 600 K |
| --- | --- | --- | --- | --- | --- | --- | --- | --- |
| F | 1 | 1.917 | 29.725 | 47.541 | 82.195 | 143 | 16.95 | 4.49 |
| F | 1 | 1.911 | 29.851 | 47.512 | 82.175 | 142 | 16.89 | 4.47 |
| F | 1 | 1.882 | 28.788 | 47.111 | 81.977 | 136 | 16.12 | 4.28 |
| F | 1 | 1.725 | 30.573 | 49.942 | 83.824 | 198 | 21.59 | 6.06 |
| F | 1 | 1.922 | 29.357 | 47.441 | 82.154 | 142 | 16.76 | 4.45 |
| F | 1 | 1.760 | 28.245 | 48.593 | 82.986 | 170 | 18.99 | 5.25 |
| F | 1 | 1.941 | 30.556 | 48.477 | 82.750 | 161 | 18.76 | 5.02 |
| F | 1 | 1.854 | 31.060 | 49.800 | 83.620 | 190 | 21.32 | 5.86 |
| F | 1 | 1.845 | 32.465 | 50.508 | 84.025 | 202 | 22.69 | 6.26 |
| F | 1 | 1.852 | 31.615 | 50.035 | 83.749 | 194 | 21.77 | 5.99 |
| F | 1 | 1.934 | 30.258 | 48.378 | 82.707 | 159 | 18.57 | 4.98 |
| F | 1 | 1.850 | 31.806 | 50.214 | 83.852 | 197 | 22.12 | 6.09 |
| F | 1 | 1.952 | 26.499 | 46.449 | 81.641 | 126 | 14.84 | 3.95 |
| F | 1 | 1.905 | 28.069 | 46.956 | 81.899 | 134 | 15.82 | 4.20 |
| F | 1 | 1.901 | 29.695 | 47.495 | 82.171 | 142 | 16.86 | 4.46 |
| F | 1 | 1.736 | 28.239 | 49.140 | 83.373 | 184 | 20.04 | 5.63 |
| F | 1 | 1.863 | 27.753 | 46.983 | 81.945 | 136 | 15.87 | 4.24 |
| F | 1 | 1.871 | 28.288 | 47.228 | 82.064 | 139 | 16.34 | 4.36 |
| F | 1 | 1.839 | 27.875 | 47.203 | 82.078 | 140 | 16.30 | 4.37 |
| F | 1 | 1.843 | 30.989 | 48.444 | 82.730 | 160 | 18.70 | 5.00 |
| F | 1 | 1.725 | 30.124 | 49.743 | 83.717 | 195 | 21.21 | 5.96 |
| F | 1 | 1.849 | 28.541 | 47.496 | 82.234 | 145 | 16.86 | 4.52 |
| F | 1 | 1.830 | 28.673 | 47.783 | 82.421 | 151 | 17.42 | 4.70 |
| F | 1 | 1.887 | 30.455 | 47.909 | 82.411 | 150 | 17.66 | 4.70 |
| F | 1 | 1.852 | 30.091 | 48.079 | 82.526 | 153 | 17.99 | 4.81 |
| F | 1 | 1.874 | 28.831 | 47.416 | 82.167 | 142 | 16.71 | 4.46 |
| F | 1 | 1.884 | 27.332 | 46.358 | 81.565 | 123 | 14.66 | 3.88 |
| F | 1 | 1.912 | 29.851 | 47.903 | 82.417 | 150 | 17.65 | 4.70 |
| F | 1 | 1.877 | 28.747 | 47.385 | 82.148 | 142 | 16.65 | 4.44 |
| F | 1 | 1.759 | 29.556 | 48.937 | 83.166 | 176 | 19.65 | 5.43 |
| F | 1 | 1.878 | 27.239 | 46.624 | 81.728 | 129 | 15.18 | 4.04 |
| F | 1 | 1.775 | 28.390 | 48.276 | 82.763 | 163 | 18.37 | 5.04 |
| F | 1 | 1.926 | 29.729 | 47.801 | 82.369 | 149 | 17.45 | 4.65 |
| F | 1 | 1.722 | 29.072 | 49.805 | 83.791 | 197 | 21.33 | 6.03 |
| F | 1 | 1.969 | 29.081 | 46.979 | 81.860 | 132 | 15.86 | 4.16 |
| F | 1 | 1.739 | 29.588 | 49.477 | 83.537 | 188 | 20.69 | 5.78 |
| Ti | 1 | 1.725 | 35.019 | 51.721 | 84.706 | 565 | 10.25 | 2.83 |
| Ti | 1 | 1.736 | 34.926 | 51.915 | 84.836 | 576 | 10.40 | 2.88 |
| Ti | 1 | 1.775 | 34.936 | 51.173 | 84.291 | 528 | 9.81 | 2.67 |
| Ti | 1 | 1.725 | 34.864 | 51.093 | 84.278 | 528 | 9.75 | 2.66 |
| Ti | 1 | 1.722 | 35.009 | 51.635 | 84.624 | 557 | 10.18 | 2.80 |
| Ti | 1 | 1.760 | 34.444 | 51.063 | 84.254 | 526 | 9.72 | 2.65 |
| Co | 1 | 2.008 | 19.663 | 42.709 | 79.579 | 191 | 2.54 | 0.65 |
| Sb | 1 | 1.845 | 23.952 | 46.780 | 81.958 | 882 | 2.52 | 0.69 |
| Yb | 1 | 2.193 | 12.147 | 40.514 | 78.445 | 246 | 0.39 | 0.10 |
| Au | 1 | 2.072 | 9.878 | 40.074 | 78.221 | 210 | 0.25 | 0.06 |

## Limits

As a test, six supercells were drawn from the harmonic phonons' own distribution of displacements, with zero-point motion. This is the rms force that the harmonic constants miss in them, as a share of the whole, at the first of 100, 300 and 600 K where it passes 40%. The test's supercell is smaller than the phonons', and has harmonic constants of its own. A large share need not shift an element's mean frequency much.

| T (K) | All atoms of F3 | F | Ti | Co | Sb | Yb | Au |
| --- | --- | --- | --- | --- | --- | --- | --- |
| 600 | 43% | 45% | 37% | 38% | 34% | 59% | 47% |

The motion is harmonic, so the peaks are symmetric. These values have no error bar of their own. The potential has no spins, so magnetic order, its heat capacity and its coupling to the lattice are left out. In F3 43% of the rms force at 600 K isn't harmonic, so its values at that temperature and above are rough. No separate long-range electric term is added to the phonons, so the splitting of longitudinal from transverse optical modes is missing at Γ and rough near it.
